# Optical properties: Sc5Sb2H21, polymorph S11

The nominal charges in Sc5Sb2H21 are Sc +3, Sb +3 and H -1.

It is one ordered structure, in space group P1.



### Set-up

The cell has 56 atoms, and these vectors in Å, which fix the axes x, y and z and all fractional coordinates: a₁ = (5.9518, -0.0001, -0.0212); a₂ = (-0.0019, 6.5513, 0.0034); a₃ = (-0.6399, -1.6883, 16.7833). The ground state is that of r²SCAN+rVV10 in VASP, at 600 eV on a 6×5×2 mesh, with 212 valence electrons.

```
       N       E                     dE             d eps       ncg     rms          rms(c)
DAV:   1    -0.402488448572E+03   -0.40249E+03   -0.12474E+01 19792   0.616E+01    0.359E+00
DAV:   2    -0.401318990643E+03    0.11695E+01   -0.59340E+00 19136   0.225E+01    0.283E+00
DAV:   3    -0.400979101085E+03    0.33989E+00   -0.16923E+00 20184   0.159E+01    0.906E-01
DAV:   4    -0.400978691043E+03    0.41004E-03   -0.65094E-01 20144   0.881E+00    0.779E-01
DAV:   5    -0.400965235113E+03    0.13456E-01   -0.15349E-01 20200   0.543E+00    0.367E-01
DAV:   6    -0.400966192200E+03   -0.95709E-03   -0.23709E-02 20224   0.334E+00    0.223E-01
DAV:   7    -0.400966930126E+03   -0.73793E-03   -0.10037E-02 20224   0.137E+00    0.115E-01
DAV:   8    -0.400966203370E+03    0.72676E-03   -0.58417E-03 19488   0.141E+00    0.489E-02
DAV:   9    -0.400966323009E+03   -0.11964E-03   -0.19669E-03 18432   0.362E-01    0.358E-02
DAV:  10    -0.400966327671E+03   -0.46623E-05   -0.47409E-04 16288   0.295E-01    0.188E-02
DAV:  11    -0.400966334555E+03   -0.68842E-05   -0.17756E-04 12512   0.167E-01    0.703E-03
DAV:  12    -0.400966347668E+03   -0.13113E-04   -0.51771E-05 10888   0.801E-02
   1 F= -.40096635E+03 E0= -.40094796E+03  d E =-.367831E-01
```

Its density was then held while many empty bands were found on other meshes. ε₂ is the sum of the squared dipoles of all the vertical transitions at each energy, broadened by Gaussians of 0.2 eV, and ε₁ follows from it by the Kramers–Kronig relation. This treats electrons and holes as independent, so it has no excitons, no local fields and no transitions that need a phonon. These are the optical run's main settings.

```
ENCUT = 600
NBANDS = 296
ISMEAR = 0
SIGMA = 0.2
METAGGA = R2SCAN
LUSE_VDW = True
BPARAM = 11.95
CPARAM = 0.0093
ICHARG = 11
LOPTICS = True
OMEGAMAX = 120
NEDOS = 12001
CSHIFT = 0.01
```

### Convergence

Bands cross the Fermi level, so there is no gap, and the free electrons screen light with a plasma energy ωp, which their velocities at the Fermi level set. The run has no spin. Magnetic order or a larger cell, which it doesn't allow, could open a gap. A run is complete up to its top band's lowest level, measured from the Fermi level, and VASP rounds the number of bands up to suit its processors.

On the 5×5×2 mesh VASP gives this tensor of ωp², in eV²:

```
 plasma frequency squared (from intraband transitions)
       1.710      -0.034      -0.006
      -0.034      26.281       0.014
      -0.006       0.014       0.000
```

On the 6×5×2 mesh VASP gives this tensor of ωp², in eV²:

```
 plasma frequency squared (from intraband transitions)
       1.405      -0.004      -0.005
      -0.004      28.495       0.015
      -0.005       0.015       0.000
```

On the 6×6×2 mesh VASP gives this tensor of ωp², in eV²:

```
 plasma frequency squared (from intraband transitions)
       1.345       0.001      -0.005
       0.001       1.911       0.001
      -0.005       0.001       0.000
```

| Mesh | Distinct points | Bands | Complete to (eV) | ωp² along x (eV²) | Along y | Along z |
| --- | --- | --- | --- | --- | --- | --- |
| 5×5×2 | 26 | 304 | 20.72 | 1.71 | 26.28 | 0.00 |
| 6×5×2 | 32 | 304 | 20.67 | 1.41 | 28.50 | 0.00 |
| 6×6×2 | 40 | 304 | 20.66 | 1.34 | 1.91 | 0.00 |

A metal's sums are rough, so the meshes are averaged. The free electrons add −ωp² / (ω (ω + iγ)) to the tensor, with an assumed damping γ of 0.1 eV. VASP's mean ωp² is 6.794 eV², whose root is 2.61 eV. That is rough, and its filling is smeared by 0.2 eV. The calculation of the carriers, which interpolates the bands to a far denser mesh, gave principal plasma energies of 0.030, 1.193 and 3.793 eV. Those are used from here on, along their own axes: 0.030 eV along (0.00, 0.00, 1.00), 1.193 eV along (1.00, 0.00, 0.00) and 3.793 eV along (0.00, 1.00, 0.00).

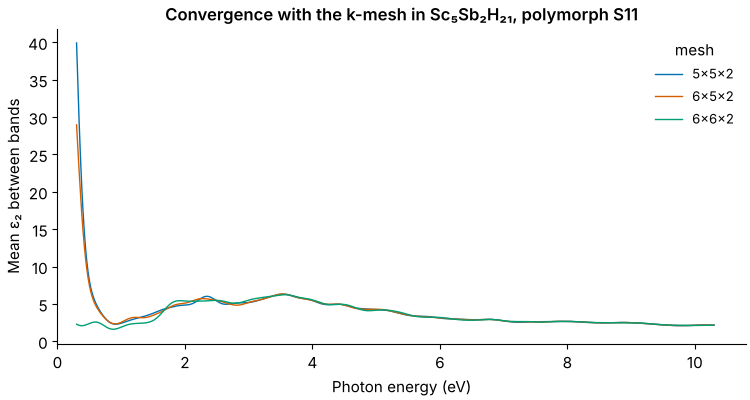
The mean ε₂ of transitions between bands on each k-mesh, as calculated, with no shift and no further smoothing.

### The spectrum

 These are rows of VASP's imaginary part, every 0.1 eV and then every 0.5, on the 6×6×2 mesh, which has only the transitions between bands.

```
  frequency dependent IMAGINARY DIELECTRIC FUNCTION (independent particle, no local field effects) density-density
     E(ev)      X         Y         Z
    0.100000    0.537452    6.100616    0.227834
    0.200000    0.728716    6.956763    0.697107
    0.300000    0.608811    4.628063    1.643973
    0.400000    0.484199    2.701174    3.118591
    0.500000    0.532165    1.885783    4.727578
    0.600000    0.657060    1.631967    5.462152
    0.700000    0.735908    1.506723    4.582049
    0.800000    0.874298    1.441501    2.968992
    0.900000    1.236963    1.613554    2.030904
    1.000000    1.718116    2.101608    1.874175
    1.100000    2.030114    2.751252    1.861089
    1.200000    2.145104    3.260566    1.706920
    1.300000    2.332043    3.444803    1.471083
    1.400000    2.723387    3.437484    1.322683
    1.500000    3.304023    3.552129    1.481228
    1.600000    4.179053    4.106450    2.081952
    1.700000    5.292156    5.000372    2.962903
    1.800000    6.223190    5.618886    3.689254
    1.900000    6.602156    5.681116    4.026855
    2.000000    6.512683    5.564370    4.120050
    2.100000    6.399170    5.601003    4.086593
    2.200000    6.431643    5.760198    3.942368
    2.300000    6.396647    5.985680    3.810462
    2.400000    6.252161    6.261843    3.817139
    2.500000    6.153030    6.365773    3.917788
    2.600000    6.133762    6.023611    3.974774
    2.700000    6.167730    5.354164    3.991655
    2.800000    6.312237    4.872141    4.089230
    2.900000    6.524096    4.917118    4.324252
    3.000000    6.512741    5.332966    4.711894
    3.100000    5.998589    5.806798    5.337131
    3.200000    5.164268    6.144219    6.245673
    3.300000    4.500333    6.207113    7.214159
    3.400000    4.230688    5.993336    8.002153
    3.500000    4.264832    5.796138    8.506432
    3.600000    4.492205    5.829531    8.374809
    3.700000    4.834008    5.943450    7.464408
    3.800000    5.154800    6.064045    6.383764
    3.900000    5.266446    6.238807    5.674564
    4.000000    5.093050    6.262434    5.277469
    4.100000    4.832983    5.919566    5.018038
    4.200000    4.678102    5.356963    4.956461
    4.300000    4.585808    4.927776    5.196323
    4.400000    4.504807    4.784654    5.544897
    4.500000    4.401760    4.750420    5.648411
    4.600000    4.171015    4.584549    5.461679
    4.700000    3.826094    4.255486    5.184019
    4.800000    3.565971    3.947395    4.980103
    4.900000    3.494827    3.836257    4.961794
    5.000000    3.521988    3.903690    5.063480
    5.100000    3.567442    3.999232    5.050222
    5.200000    3.620502    4.015190    4.825513
    5.300000    3.640855    3.927690    4.508980
    5.400000    3.542449    3.740218    4.216786
    5.500000    3.320884    3.505315    3.945031
    5.600000    3.100665    3.322697    3.704826
    5.700000    2.968140    3.215563    3.593296
    5.800000    2.913304    3.126690    3.628729
    5.900000    2.927289    3.057686    3.674541
    6.000000    2.973903    3.034639    3.581240
    6.100000    2.981247    3.014993    3.341735
    6.200000    2.947074    2.952082    3.079423
    6.300000    2.937076    2.869849    2.868318
    6.400000    2.996532    2.830417    2.676415
    6.500000    3.107379    2.858693    2.507048
    6.600000    3.197782    2.926261    2.443084
    6.700000    3.227026    2.982297    2.512808
    6.800000    3.209649    2.964047    2.614837
    6.900000    3.135960    2.841167    2.634285
    7.000000    3.023148    2.680588    2.564225
    7.100000    2.962050    2.579959    2.465187
    7.200000    3.006450    2.540755    2.390591
    7.300000    3.111870    2.476525    2.366733
    7.400000    3.191211    2.342637    2.367429
    7.500000    3.220279    2.198101    2.345957
    7.600000    3.280809    2.117571    2.318726
    7.700000    3.407316    2.094561    2.332856
    7.800000    3.489016    2.078806    2.392305
    7.900000    3.446391    2.077381    2.466216
    8.000000    3.339479    2.128529    2.506444
    8.100000    3.261549    2.187370    2.480905
    8.200000    3.252487    2.154159    2.411305
    8.300000    3.303551    2.022326    2.334558
    8.400000    3.385667    1.888810    2.272202
    8.500000    3.443586    1.818900    2.244875
    8.600000    3.423719    1.803902    2.250158
    8.700000    3.353007    1.813564    2.270811
    8.800000    3.298379    1.810488    2.320018
    8.900000    3.255800    1.769646    2.418964
    9.000000    3.175500    1.709647    2.548639
    9.100000    3.053117    1.661167    2.659600
    9.200000    2.913265    1.625719    2.711415
    9.300000    2.764768    1.586588    2.695098
    9.400000    2.619083    1.544262    2.641054
    9.500000    2.499415    1.525233    2.595729
    9.600000    2.415586    1.543527    2.569966
    9.700000    2.351980    1.577906    2.538209
    9.800000    2.295910    1.599794    2.496969
    9.900000    2.274769    1.601710    2.473818
   10.000000    2.318495    1.596945    2.466129
   10.100000    2.395006    1.608226    2.428077
   10.200000    2.447802    1.659331    2.341787
   10.300000    2.461378    1.745521    2.241407
   10.500000    2.445834    1.859440    2.076450
   11.000000    2.207110    2.116577    2.067925
   11.500000    2.019414    1.878502    1.905128
   12.000000    1.782675    1.751680    1.623431
   12.500000    1.453094    1.486102    1.573516
   13.000000    1.138406    1.315761    1.222383
   13.500000    1.080380    1.172431    1.104168
   14.000000    0.962006    1.046712    0.955705
   14.500000    0.801193    0.951747    0.817329
   15.000000    0.658995    0.777735    0.756489
   15.500000    0.582167    0.661631    0.670289
   16.000000    0.510566    0.574392    0.615432
   16.500000    0.454816    0.466081    0.540965
   17.000000    0.404477    0.405664    0.447464
   17.500000    0.336143    0.324872    0.388694
   18.000000    0.301286    0.317215    0.347153
   18.500000    0.288015    0.285098    0.320923
   19.000000    0.253472    0.260401    0.281795
   19.500000    0.242053    0.252615    0.261744
   20.000000    0.223307    0.227588    0.246809
   20.500000    0.207508    0.220782    0.229278
```

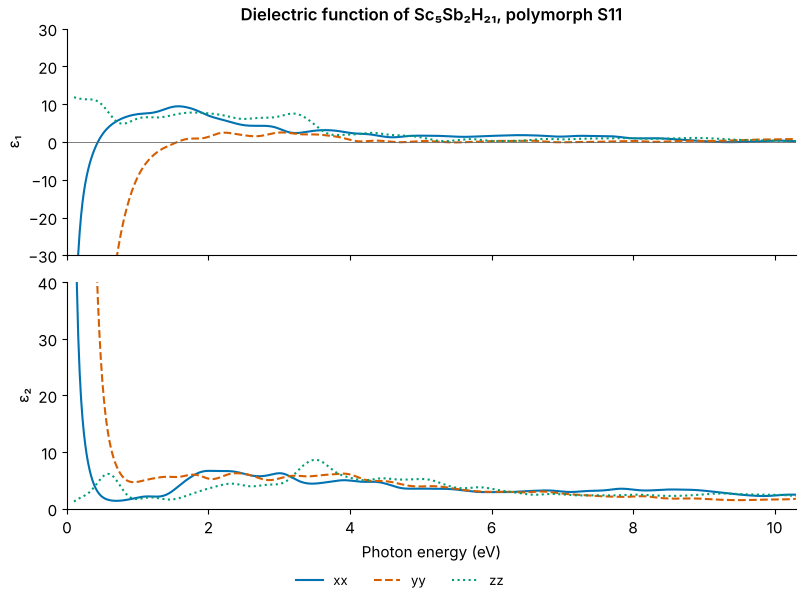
The real (top) and imaginary (bottom) diagonal parts of the dielectric tensor from independent transitions in r²SCAN+rVV10, with the free electrons' term. It is drawn from 0.1 eV, with the scales cut.

The table gives the tensor that results, in the axes above, each value as a mean over 0.02 eV. The complex index is n + ik = √ε, the absorption coefficient is α = 4πk/λ, and the reflectance face on is |(√ε − 1)/(√ε + 1)|². In the table n, k and α are those of the mean of the tensor's diagonal, and R is the mean over its three principal polarisations.

| Energy (eV) | ε₁ xx | ε₁ yy | ε₁ zz | ε₂ xx | ε₂ yy | ε₂ zz | n | k | α (1/µm) | R (%) |
| --- | --- | --- | --- | --- | --- | --- | --- | --- | --- | --- |
| 0.2 | -19.44 | -261.81 | 11.40 | 19.34 | 245.61 | 2.00 | 4.277 | 10.404 | 21.09 | 66.0 |
| 0.3 | -7.29 | -164.06 | 11.28 | 8.03 | 113.13 | 2.73 | 2.657 | 7.773 | 23.63 | 61.8 |
| 0.4 | -1.48 | -109.50 | 11.04 | 3.76 | 50.07 | 4.05 | 1.610 | 5.992 | 24.29 | 53.8 |
| 0.5 | 1.99 | -70.67 | 9.78 | 2.08 | 22.57 | 5.59 | 1.104 | 4.567 | 23.14 | 44.9 |
| 0.6 | 4.12 | -46.08 | 7.48 | 1.52 | 11.99 | 6.12 | 0.931 | 3.516 | 21.38 | 45.1 |
| 0.7 | 5.48 | -30.91 | 5.44 | 1.39 | 7.54 | 5.01 | 0.855 | 2.719 | 19.29 | 44.6 |
| 0.8 | 6.39 | -20.91 | 4.85 | 1.48 | 5.48 | 3.18 | 0.850 | 1.987 | 16.11 | 42.9 |
| 0.9 | 7.00 | -14.00 | 5.45 | 1.70 | 4.74 | 1.96 | 1.080 | 1.298 | 11.84 | 41.4 |
| 1.0 | 7.36 | -9.25 | 6.20 | 1.97 | 4.75 | 1.71 | 1.516 | 0.927 | 9.39 | 39.4 |
| 1.1 | 7.53 | -6.05 | 6.53 | 2.15 | 5.02 | 1.90 | 1.831 | 0.826 | 9.21 | 36.0 |
| 1.2 | 7.71 | -3.88 | 6.51 | 2.16 | 5.30 | 2.00 | 2.015 | 0.783 | 9.52 | 32.3 |
| 1.3 | 8.14 | -2.37 | 6.49 | 2.15 | 5.52 | 1.84 | 2.152 | 0.736 | 9.70 | 29.6 |
| 1.4 | 8.79 | -1.33 | 6.74 | 2.45 | 5.64 | 1.64 | 2.288 | 0.709 | 10.06 | 28.4 |
| 1.5 | 9.31 | -0.50 | 7.14 | 3.21 | 5.61 | 1.66 | 2.417 | 0.722 | 10.98 | 27.9 |
| 1.6 | 9.43 | 0.29 | 7.51 | 4.21 | 5.65 | 1.92 | 2.520 | 0.779 | 12.64 | 27.7 |
| 1.7 | 9.15 | 0.80 | 7.73 | 5.17 | 5.90 | 2.34 | 2.578 | 0.866 | 14.93 | 27.9 |
| 1.8 | 8.58 | 0.90 | 7.78 | 5.97 | 6.02 | 2.78 | 2.581 | 0.954 | 17.40 | 28.3 |
| 1.9 | 7.79 | 0.94 | 7.71 | 6.51 | 5.72 | 3.20 | 2.549 | 1.009 | 19.43 | 28.2 |
| 2.0 | 6.97 | 1.37 | 7.58 | 6.68 | 5.31 | 3.57 | 2.523 | 1.028 | 20.84 | 27.3 |
| 2.1 | 6.36 | 2.05 | 7.38 | 6.66 | 5.29 | 3.92 | 2.522 | 1.049 | 22.32 | 26.7 |
| 2.2 | 5.87 | 2.44 | 7.08 | 6.66 | 5.72 | 4.23 | 2.518 | 1.099 | 24.51 | 27.0 |
| 2.3 | 5.35 | 2.37 | 6.67 | 6.63 | 6.14 | 4.42 | 2.476 | 1.157 | 26.97 | 27.3 |
| 2.4 | 4.83 | 2.07 | 6.26 | 6.48 | 6.27 | 4.35 | 2.406 | 1.184 | 28.81 | 27.2 |
| 2.5 | 4.45 | 1.78 | 6.09 | 6.17 | 6.17 | 4.11 | 2.340 | 1.171 | 29.68 | 26.7 |
| 2.6 | 4.29 | 1.56 | 6.20 | 5.88 | 5.89 | 3.96 | 2.304 | 1.137 | 29.97 | 26.2 |
| 2.7 | 4.28 | 1.54 | 6.36 | 5.74 | 5.47 | 4.04 | 2.298 | 1.106 | 30.25 | 25.7 |
| 2.8 | 4.27 | 1.81 | 6.41 | 5.81 | 5.12 | 4.20 | 2.313 | 1.090 | 30.93 | 25.3 |
| 2.9 | 4.07 | 2.23 | 6.48 | 6.07 | 5.08 | 4.27 | 2.338 | 1.099 | 32.30 | 25.4 |
| 3.0 | 3.50 | 2.50 | 6.78 | 6.27 | 5.34 | 4.37 | 2.354 | 1.131 | 34.39 | 26.0 |
| 3.1 | 2.78 | 2.46 | 7.27 | 6.02 | 5.66 | 4.86 | 2.354 | 1.171 | 36.78 | 26.9 |
| 3.2 | 2.38 | 2.24 | 7.52 | 5.38 | 5.81 | 5.90 | 2.349 | 1.213 | 39.34 | 27.3 |
| 3.3 | 2.44 | 2.04 | 7.11 | 4.78 | 5.77 | 7.18 | 2.337 | 1.264 | 42.29 | 27.3 |
| 3.4 | 2.72 | 2.00 | 6.04 | 4.47 | 5.71 | 8.18 | 2.311 | 1.325 | 45.65 | 27.3 |
| 3.5 | 2.98 | 1.99 | 4.59 | 4.44 | 5.79 | 8.62 | 2.262 | 1.389 | 49.27 | 27.7 |
| 3.6 | 3.11 | 1.87 | 3.10 | 4.56 | 5.93 | 8.32 | 2.181 | 1.437 | 52.42 | 28.1 |
| 3.7 | 3.11 | 1.68 | 2.11 | 4.74 | 6.02 | 7.40 | 2.094 | 1.445 | 54.19 | 28.1 |
| 3.8 | 2.97 | 1.44 | 1.83 | 4.92 | 6.13 | 6.44 | 2.034 | 1.433 | 55.21 | 27.9 |
| 3.9 | 2.70 | 1.06 | 1.89 | 5.03 | 6.20 | 5.84 | 1.985 | 1.434 | 56.68 | 27.8 |
| 4.0 | 2.40 | 0.56 | 1.95 | 4.97 | 6.05 | 5.47 | 1.920 | 1.432 | 58.05 | 27.6 |
| 4.1 | 2.22 | 0.20 | 2.06 | 4.82 | 5.62 | 5.17 | 1.859 | 1.400 | 58.19 | 27.1 |
| 4.2 | 2.13 | 0.17 | 2.27 | 4.75 | 5.16 | 5.03 | 1.834 | 1.357 | 57.77 | 26.3 |
| 4.3 | 1.96 | 0.31 | 2.41 | 4.76 | 4.92 | 5.13 | 1.836 | 1.346 | 58.64 | 26.1 |
| 4.4 | 1.66 | 0.34 | 2.30 | 4.70 | 4.90 | 5.33 | 1.818 | 1.368 | 61.00 | 26.4 |
| 4.5 | 1.36 | 0.20 | 2.03 | 4.44 | 4.86 | 5.35 | 1.765 | 1.384 | 63.14 | 26.6 |
| 4.6 | 1.24 | 0.02 | 1.84 | 4.05 | 4.68 | 5.23 | 1.702 | 1.367 | 63.73 | 26.2 |
| 4.7 | 1.33 | -0.07 | 1.75 | 3.70 | 4.39 | 5.15 | 1.663 | 1.327 | 63.22 | 25.3 |
| 4.8 | 1.53 | -0.01 | 1.66 | 3.55 | 4.12 | 5.15 | 1.652 | 1.293 | 62.92 | 24.6 |
| 4.9 | 1.64 | 0.12 | 1.50 | 3.54 | 3.96 | 5.20 | 1.652 | 1.281 | 63.63 | 24.2 |
| 5.0 | 1.66 | 0.24 | 1.22 | 3.55 | 3.93 | 5.25 | 1.645 | 1.290 | 65.36 | 24.2 |
| 5.1 | 1.65 | 0.25 | 0.83 | 3.53 | 3.97 | 5.17 | 1.617 | 1.306 | 67.53 | 24.6 |
| 5.2 | 1.64 | 0.14 | 0.45 | 3.52 | 3.97 | 4.87 | 1.570 | 1.313 | 69.20 | 24.8 |
| 5.3 | 1.59 | 0.00 | 0.25 | 3.52 | 3.87 | 4.43 | 1.517 | 1.299 | 69.78 | 24.8 |
| 5.4 | 1.50 | -0.09 | 0.27 | 3.48 | 3.70 | 4.01 | 1.472 | 1.268 | 69.38 | 24.2 |
| 5.5 | 1.40 | -0.12 | 0.44 | 3.38 | 3.51 | 3.72 | 1.441 | 1.226 | 68.36 | 23.3 |
| 5.6 | 1.36 | -0.08 | 0.65 | 3.23 | 3.32 | 3.62 | 1.430 | 1.185 | 67.27 | 22.3 |
| 5.7 | 1.38 | -0.01 | 0.75 | 3.08 | 3.18 | 3.69 | 1.432 | 1.159 | 66.94 | 21.6 |
| 5.8 | 1.46 | 0.07 | 0.65 | 2.97 | 3.08 | 3.78 | 1.429 | 1.147 | 67.42 | 21.3 |
| 5.9 | 1.56 | 0.16 | 0.44 | 2.93 | 3.00 | 3.73 | 1.417 | 1.136 | 67.94 | 21.1 |
| 6.0 | 1.62 | 0.26 | 0.27 | 2.93 | 2.98 | 3.53 | 1.404 | 1.121 | 68.15 | 20.8 |
| 6.1 | 1.66 | 0.29 | 0.23 | 2.92 | 3.02 | 3.28 | 1.393 | 1.103 | 68.17 | 20.5 |
| 6.2 | 1.72 | 0.25 | 0.26 | 2.92 | 3.01 | 3.08 | 1.385 | 1.084 | 68.13 | 20.1 |
| 6.3 | 1.78 | 0.23 | 0.28 | 2.96 | 2.94 | 2.93 | 1.380 | 1.067 | 68.10 | 19.8 |
| 6.4 | 1.80 | 0.28 | 0.31 | 3.03 | 2.89 | 2.75 | 1.378 | 1.049 | 68.01 | 19.4 |
| 6.5 | 1.78 | 0.34 | 0.42 | 3.11 | 2.91 | 2.56 | 1.385 | 1.033 | 68.05 | 18.9 |
| 6.6 | 1.73 | 0.32 | 0.61 | 3.16 | 3.00 | 2.47 | 1.397 | 1.030 | 68.90 | 18.6 |
| 6.7 | 1.66 | 0.19 | 0.77 | 3.21 | 3.04 | 2.51 | 1.401 | 1.043 | 70.85 | 18.9 |
| 6.8 | 1.55 | 0.03 | 0.79 | 3.23 | 2.98 | 2.59 | 1.384 | 1.060 | 73.03 | 19.4 |
| 6.9 | 1.44 | -0.06 | 0.73 | 3.16 | 2.83 | 2.60 | 1.351 | 1.059 | 74.08 | 19.5 |
| 7.0 | 1.42 | -0.08 | 0.69 | 3.03 | 2.68 | 2.53 | 1.324 | 1.037 | 73.56 | 19.1 |
| 7.1 | 1.50 | -0.06 | 0.72 | 2.96 | 2.56 | 2.43 | 1.316 | 1.006 | 72.40 | 18.4 |
| 7.2 | 1.60 | -0.04 | 0.79 | 2.99 | 2.48 | 2.36 | 1.325 | 0.985 | 71.89 | 18.0 |
| 7.3 | 1.62 | -0.03 | 0.87 | 3.09 | 2.39 | 2.36 | 1.334 | 0.979 | 72.44 | 17.9 |
| 7.4 | 1.58 | 0.00 | 0.90 | 3.16 | 2.31 | 2.38 | 1.336 | 0.978 | 73.38 | 17.8 |
| 7.5 | 1.55 | 0.05 | 0.91 | 3.19 | 2.23 | 2.38 | 1.335 | 0.973 | 73.95 | 17.6 |
| 7.6 | 1.56 | 0.10 | 0.92 | 3.25 | 2.18 | 2.35 | 1.341 | 0.968 | 74.56 | 17.4 |
| 7.7 | 1.52 | 0.14 | 0.96 | 3.40 | 2.14 | 2.35 | 1.349 | 0.974 | 76.04 | 17.4 |
| 7.8 | 1.34 | 0.18 | 1.00 | 3.52 | 2.10 | 2.37 | 1.348 | 0.989 | 78.15 | 17.5 |
| 7.9 | 1.11 | 0.25 | 1.01 | 3.50 | 2.09 | 2.43 | 1.338 | 1.000 | 80.08 | 17.6 |
| 8.0 | 0.97 | 0.28 | 0.96 | 3.37 | 2.15 | 2.48 | 1.324 | 1.007 | 81.69 | 17.7 |
| 8.1 | 0.95 | 0.22 | 0.89 | 3.25 | 2.21 | 2.47 | 1.307 | 1.012 | 83.07 | 18.0 |
| 8.2 | 0.99 | 0.09 | 0.83 | 3.22 | 2.17 | 2.42 | 1.288 | 1.010 | 83.92 | 18.2 |
| 8.3 | 1.00 | 0.03 | 0.83 | 3.27 | 2.03 | 2.35 | 1.273 | 1.001 | 84.17 | 18.1 |
| 8.4 | 0.94 | 0.07 | 0.85 | 3.34 | 1.89 | 2.29 | 1.266 | 0.990 | 84.32 | 17.8 |
| 8.5 | 0.83 | 0.15 | 0.91 | 3.39 | 1.80 | 2.26 | 1.263 | 0.984 | 84.74 | 17.4 |
| 8.6 | 0.69 | 0.24 | 0.96 | 3.39 | 1.78 | 2.26 | 1.263 | 0.981 | 85.53 | 17.2 |
| 8.7 | 0.57 | 0.29 | 1.02 | 3.37 | 1.80 | 2.29 | 1.263 | 0.985 | 86.87 | 17.2 |
| 8.8 | 0.45 | 0.28 | 1.05 | 3.35 | 1.82 | 2.35 | 1.259 | 0.995 | 88.76 | 17.5 |
| 8.9 | 0.30 | 0.26 | 1.07 | 3.29 | 1.80 | 2.44 | 1.247 | 1.006 | 90.78 | 17.9 |
| 9.0 | 0.17 | 0.24 | 1.04 | 3.19 | 1.74 | 2.54 | 1.228 | 1.014 | 92.45 | 18.3 |
| 9.1 | 0.07 | 0.25 | 0.96 | 3.06 | 1.67 | 2.63 | 1.208 | 1.016 | 93.66 | 18.4 |
| 9.2 | 0.00 | 0.29 | 0.85 | 2.92 | 1.61 | 2.68 | 1.186 | 1.013 | 94.50 | 18.4 |
| 9.3 | -0.04 | 0.35 | 0.72 | 2.78 | 1.56 | 2.69 | 1.164 | 1.006 | 94.79 | 18.3 |
| 9.4 | -0.05 | 0.41 | 0.61 | 2.63 | 1.53 | 2.65 | 1.144 | 0.991 | 94.41 | 17.9 |
| 9.5 | -0.02 | 0.49 | 0.55 | 2.50 | 1.51 | 2.59 | 1.133 | 0.972 | 93.62 | 17.4 |
| 9.6 | 0.03 | 0.56 | 0.50 | 2.39 | 1.53 | 2.54 | 1.128 | 0.955 | 92.90 | 17.0 |
| 9.7 | 0.10 | 0.61 | 0.47 | 2.31 | 1.56 | 2.51 | 1.129 | 0.941 | 92.48 | 16.6 |
| 9.8 | 0.19 | 0.63 | 0.44 | 2.25 | 1.60 | 2.49 | 1.134 | 0.931 | 92.43 | 16.2 |
| 9.9 | 0.30 | 0.64 | 0.40 | 2.25 | 1.62 | 2.48 | 1.143 | 0.927 | 92.97 | 16.0 |
| 10.0 | 0.37 | 0.66 | 0.32 | 2.33 | 1.63 | 2.48 | 1.150 | 0.932 | 94.50 | 16.1 |
| 10.1 | 0.36 | 0.70 | 0.23 | 2.44 | 1.64 | 2.44 | 1.149 | 0.944 | 96.67 | 16.5 |
| 10.2 | 0.27 | 0.75 | 0.15 | 2.49 | 1.67 | 2.35 | 1.139 | 0.953 | 98.49 | 16.8 |
| 10.5 | 0.10 | 0.73 | 0.13 | 2.43 | 1.90 | 2.09 | 1.114 | 0.960 | 102.15 | 17.5 |
| 11.0 | -0.14 | 0.48 | 0.15 | 2.20 | 2.05 | 2.06 | 1.067 | 0.986 | 109.89 | 18.8 |
| 11.5 | -0.30 | 0.07 | -0.02 | 2.05 | 1.91 | 1.91 | 0.968 | 1.011 | 117.83 | 20.9 |
| 12.0 | -0.37 | 0.06 | -0.10 | 1.76 | 1.68 | 1.62 | 0.882 | 0.957 | 116.43 | 20.9 |
| 12.5 | -0.45 | -0.15 | -0.10 | 1.44 | 1.51 | 1.57 | 0.803 | 0.937 | 118.73 | 22.4 |
| 13.0 | -0.34 | -0.05 | -0.22 | 1.15 | 1.28 | 1.23 | 0.720 | 0.849 | 111.82 | 21.9 |
| 13.5 | -0.18 | -0.08 | -0.09 | 1.07 | 1.19 | 1.10 | 0.710 | 0.789 | 107.89 | 20.0 |
| 14.0 | -0.22 | -0.05 | -0.06 | 0.97 | 1.07 | 0.96 | 0.668 | 0.748 | 106.12 | 20.2 |
| 14.5 | -0.15 | -0.09 | -0.02 | 0.80 | 0.99 | 0.83 | 0.630 | 0.693 | 101.91 | 19.8 |
| 15.0 | -0.10 | -0.09 | 0.04 | 0.66 | 0.79 | 0.76 | 0.585 | 0.626 | 95.24 | 19.6 |
| 15.5 | 0.00 | -0.03 | 0.09 | 0.58 | 0.65 | 0.67 | 0.573 | 0.553 | 86.86 | 17.7 |
| 16.0 | 0.08 | 0.00 | 0.14 | 0.52 | 0.56 | 0.61 | 0.566 | 0.499 | 80.88 | 16.3 |
| 16.5 | 0.13 | 0.08 | 0.16 | 0.46 | 0.46 | 0.54 | 0.558 | 0.432 | 72.29 | 14.7 |
| 17.0 | 0.18 | 0.16 | 0.19 | 0.40 | 0.39 | 0.45 | 0.559 | 0.368 | 63.42 | 12.9 |
| 17.5 | 0.23 | 0.25 | 0.26 | 0.34 | 0.33 | 0.39 | 0.583 | 0.301 | 53.45 | 10.2 |
| 18.0 | 0.31 | 0.33 | 0.33 | 0.30 | 0.32 | 0.35 | 0.624 | 0.258 | 47.03 | 7.7 |
| 18.5 | 0.36 | 0.36 | 0.37 | 0.29 | 0.30 | 0.32 | 0.648 | 0.232 | 43.56 | 6.4 |
| 19.0 | 0.41 | 0.41 | 0.41 | 0.26 | 0.27 | 0.29 | 0.669 | 0.203 | 39.06 | 5.3 |
| 19.5 | 0.45 | 0.44 | 0.46 | 0.24 | 0.26 | 0.26 | 0.694 | 0.182 | 35.92 | 4.4 |
| 20.0 | 0.48 | 0.47 | 0.49 | 0.22 | 0.23 | 0.25 | 0.712 | 0.164 | 33.23 | 3.7 |
| 20.5 | 0.52 | 0.51 | 0.53 | 0.21 | 0.21 | 0.23 | 0.734 | 0.148 | 30.76 | 3.1 |

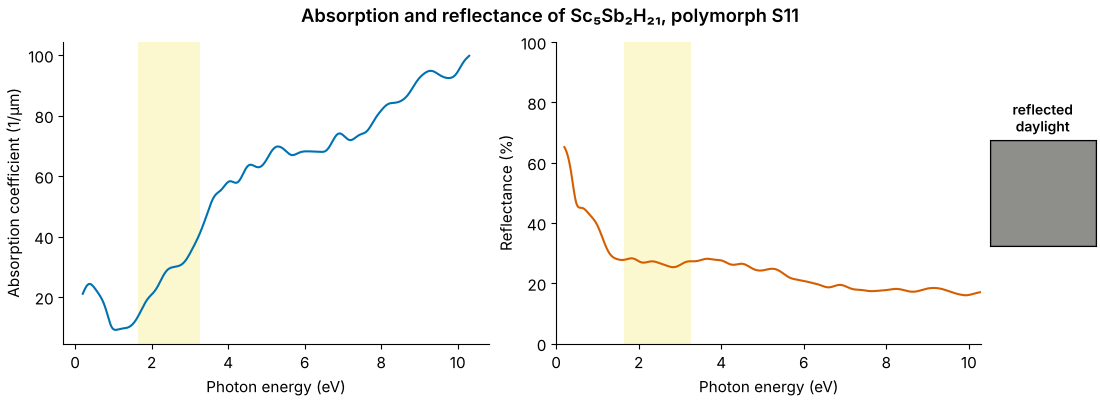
The absorption coefficient of the mean permittivity (left), and the reflectance face on as a mean over polarisations, smoothed by 0.05 eV (middle). Yellow marks the visible range. The square is the colour of reflected daylight.

Reflected daylight has the CIELAB coordinates L* 59, a* -1, b* 2, which is grey.

These are the most prominent peaks of the mean ε₂ between bands below 10 eV, after smoothing by 0.1 eV.

| Energy (eV) | ε₂ |
| --- | --- |
| 3.54 | 6.20 |

### Energy loss and films

A fast electron loses energy in proportion to −Im(1/ε), which peaks at a plasmon, where ε₁ passes through zero. A peak at which ε₁ stays far from zero comes from transitions between bands, and the main plasmon can lie above the range shown. Local fields, which are left out, move such peaks.

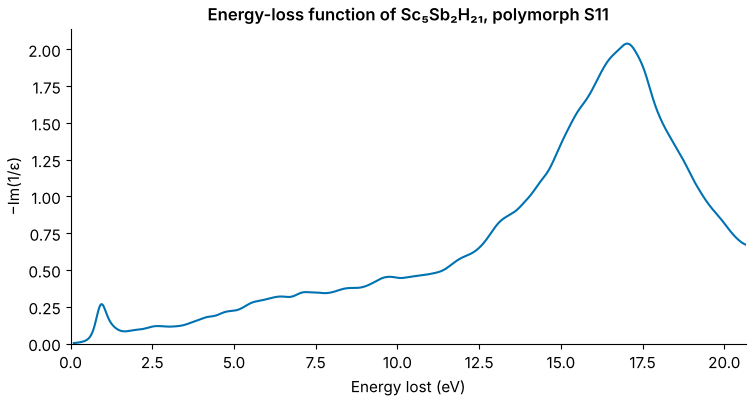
The loss function of the mean permittivity, as fast electrons would see it at small angles, smoothed by 0.1 eV.

| Peak (eV) | −Im(1/ε) | ε₁ there | ε₂ there |
| --- | --- | --- | --- |
| 17.04 | 2.04 | 0.18 | 0.41 |

A free-standing film of thickness d passes the share |(1 − r²) e^(iδ) / (1 − r² e^(2iδ))|² of the light, with r = (√ε − 1)/(√ε + 1) and δ = 2π √ε d/λ. The table gives it in %, for the mean permittivity.

| Wavelength (nm) | 5 nm | 20 nm | 50 nm |
| --- | --- | --- | --- |
| 193 | 65.6 | 24.7 | 3.6 |
| 248 | 62.1 | 22.3 | 3.6 |
| 355 | 61.0 | 22.8 | 6.2 |
| 405 | 67.6 | 29.2 | 11.3 |
| 486 | 72.3 | 34.5 | 14.5 |
| 589 | 76.1 | 39.1 | 18.2 |
| 656 | 78.6 | 42.8 | 20.6 |
| 1064 | 91.3 | 70.6 | 46.0 |
| 1550 | 93.3 | 75.5 | 48.9 |
| 2500 | 86.8 | 53.1 | 20.5 |

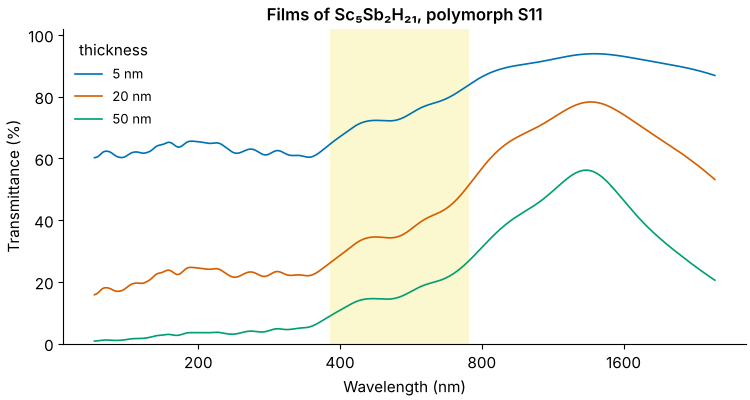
The transmittance of free-standing films of fine grains. Yellow marks the visible range.

### Error bars

Each value was found again on each mesh alone. Its error bar is their standard deviation. The meshes are close to each other, and all have the same count along a₃, so that covers only part of the sampling's error, and not the smearing, the functional or the assumed damping. Every mesh has the carriers' plasma energies, whose own error is left out.

|  | Value | 5×5×2 | 6×5×2 | 6×6×2 | ± |
| --- | --- | --- | --- | --- | --- |
| Plasma edge along x, where ε₁ first rises through zero (eV) | 0.44 | 0.47 | 0.43 | 0.40 | 0.04 |
| Plasma edge along y, where ε₁ first rises through zero (eV) | 1.56 | 1.97 | 1.64 | 1.30 | 0.33 |
| Reflectance at 193 nm (%) | 19.3 | 19.7 | 19.4 | 18.8 | 0.5 |
| Reflectance at 450 nm (%) | 25.5 | 25.8 | 25.3 | 25.4 | 0.3 |
| Reflectance at 589 nm (%) | 26.7 | 26.9 | 27.4 | 26.4 | 0.5 |
| Reflectance at 1550 nm (%) | 42.9 | 43.2 | 42.9 | 42.1 | 0.5 |

### Limits

n, k, α, the loss function and the films use the plain mean of ε, which is rough wherever ε₁ has unlike signs along the axes.

Further known sources of error: the limited number of empty bands.
